# Piezoelectricity, polarisation and second harmonics: Y2Si3Se3F30, polymorph F2

The nominal charges in Y2Si3Se3F30 are Y +3, Si +4, Se +4 and F -1.

The state of this polymorph that was run is F2-1.

## Strained cells

The point group 1 has no inversion centre, so a strain can polarise the crystal. The relaxed cell was strained in each of the six ways, in both senses, with the atoms held at their fractional places. Each cell gave its polarisation as a Berry phase, its stress and its forces, in r²SCAN+rVV10 in our DFT code, on a mesh of 5×4×3 k-points. Shears are engineering strains, and a positive stress is a tension. The phases are along the cell's three vectors, in cycles, and only their changes mean anything. For each cell our DFT code printed the axis, the mesh, and the electronic, ionic and total phases, and returned the stress in GPa, as xx, yy, zz, yz, xz and xy, and the forces in eV/Å:

```
strain xx +1%
b1 5×4×3 0.01513195 161.32190916 161.33704111
b2 5×4×3 0.06917795 148.09046155 148.15963951
b3 5×4×3 0.39301819 125.66706907 126.06008727
stress 1.9627 0.5961 0.6261 0.0570 0.0753 -0.0722
F1 -0.00855 -0.04157 -0.02133
F2 0.27820 0.00703 0.06213
F3 -0.11695 0.07978 0.07356
F4 -0.00341 0.00936 0.07252
F5 -0.04082 -0.00286 0.10032
F6 0.23794 -0.03668 0.01855
F7 0.36926 -0.12232 -0.06359
F8 -0.28329 -0.00012 -0.06620
F9 0.43689 -0.07857 0.05683
F10 0.03245 0.03799 0.02648
F11 -0.06482 -0.00026 0.04920
F12 0.28891 0.21183 -0.00557
F13 0.00546 0.01316 -0.02199
F14 0.01777 0.03204 -0.00809
F15 -0.24660 0.05303 -0.18639
F16 0.02212 0.02391 -0.02521
F17 0.33242 0.10501 0.06006
F18 0.08584 -0.03662 -0.05374
F19 0.01410 -0.03035 0.03174
F20 -0.01266 -0.02291 -0.03087
F21 -0.24070 0.03545 -0.01823
F22 -0.00647 0.02390 -0.00452
F23 -0.02667 -0.02471 0.01362
F24 0.00249 -0.03226 0.01222
F25 -0.03652 0.01390 0.03499
F26 -0.00443 -0.01547 -0.07473
F27 0.05700 0.01693 0.01572
F28 -0.02661 -0.03035 0.04131
F29 0.05263 -0.00924 -0.05504
F30 0.04203 -0.08252 -0.00514
Si1 0.00799 -0.03658 -0.09379
Si2 0.00524 0.04499 0.09811
Si3 -0.04377 -0.15743 0.09011
Se1 -0.39254 0.07303 0.03506
Se2 -0.29228 -0.09273 -0.10878
Se3 -0.44219 0.05383 -0.01387
Y1 -0.05961 0.03815 -0.08833
Y2 0.06003 -0.01974 0.05289

strain xx -1%
b1 5×4×3 0.00690751 161.32190916 161.32881667
b2 5×4×3 0.06886857 148.09046155 148.15933012
b3 5×4×3 0.39319110 125.66706907 126.06026017
stress -2.1164 -0.6434 -0.6597 -0.0666 -0.0927 0.0853
F1 0.00998 0.04520 0.02311
F2 -0.30875 -0.00606 -0.06666
F3 0.12257 -0.08368 -0.07518
F4 -0.00267 -0.00926 -0.07218
F5 0.04175 -0.00240 -0.09527
F6 -0.26084 0.04044 -0.02105
F7 -0.39551 0.13633 0.06908
F8 0.31434 -0.00196 0.07018
F9 -0.47585 0.08892 -0.06376
F10 -0.03179 -0.03789 -0.02683
F11 0.06692 -0.00036 -0.05017
F12 -0.29904 -0.22370 0.00481
F13 -0.00550 -0.01263 0.02003
F14 -0.01773 -0.03105 0.00685
F15 0.25827 -0.05505 0.19247
F16 -0.02206 -0.02361 0.02447
F17 -0.35734 -0.11472 -0.06673
F18 -0.09058 0.04180 0.05381
F19 -0.01672 0.03016 -0.03302
F20 0.01275 0.02248 0.03076
F21 0.26525 -0.03957 0.02003
F22 0.00739 -0.02563 0.00523
F23 0.02799 0.02503 -0.01170
F24 -0.00327 0.03110 -0.01289
F25 0.04063 -0.01983 -0.03735
F26 0.01066 0.01421 0.07308
F27 -0.05830 -0.01729 -0.01320
F28 0.02798 0.03238 -0.04392
F29 -0.05357 0.00883 0.05699
F30 -0.03993 0.07853 0.00770
Si1 -0.01404 0.03841 0.09499
Si2 -0.00254 -0.04245 -0.09699
Si3 0.03982 0.17732 -0.10252
Se1 0.41921 -0.09000 -0.03896
Se2 0.31197 0.10475 0.11529
Se3 0.47965 -0.06088 0.02237
Y1 0.05915 -0.03965 0.09407
Y2 -0.06025 0.02175 -0.05689

strain yy +1%
b1 5×4×3 0.01186760 161.32190916 161.33377676
b2 5×4×3 0.06802852 148.09046155 148.15849008
b3 5×4×3 0.39338884 125.66706907 126.06045792
stress 0.5988 2.1207 0.6562 -0.0246 -0.0277 0.0001
F1 0.01333 -0.11549 0.00385
F2 0.02588 0.00753 0.02463
F3 -0.08983 0.17511 0.10457
F4 -0.00183 0.00466 0.04615
F5 -0.00670 0.01396 0.01453
F6 0.02565 -0.04230 -0.00017
F7 0.09199 -0.10405 -0.00090
F8 -0.02584 -0.00476 -0.02122
F9 0.06964 -0.04975 -0.00246
F10 0.07518 0.19631 0.11723
F11 -0.01981 0.00616 0.04866
F12 0.19105 0.24002 -0.01058
F13 0.00816 0.09178 0.00015
F14 0.02845 0.20006 -0.02941
F15 -0.02790 0.02970 -0.02163
F16 0.03752 0.22356 -0.13161
F17 0.08423 0.10598 0.03114
F18 0.03907 -0.00439 -0.05196
F19 0.00845 -0.16852 0.11140
F20 -0.01365 -0.23021 -0.14837
F21 -0.02482 0.04673 0.00781
F22 -0.00982 0.20876 -0.00733
F23 -0.03093 -0.20515 0.00877
F24 0.00162 -0.19888 0.03214
F25 0.00316 0.01874 -0.00117
F26 0.00148 -0.01680 -0.04126
F27 0.02061 0.06788 -0.03055
F28 -0.03172 -0.18778 0.12233
F29 0.01722 -0.06224 -0.05728
F30 0.15230 -0.45889 -0.05732
Si1 -0.01119 0.08332 0.01135
Si2 0.00046 -0.05544 -0.01918
Si3 -0.30345 0.19252 0.07320
Se1 -0.15223 0.02645 -0.14242
Se2 -0.03098 -0.02768 -0.19967
Se3 -0.10492 -0.02359 0.20977
Y1 -0.02054 0.02900 0.00553
Y2 0.01071 -0.01232 0.00127

strain yy -1%
b1 5×4×3 0.01026428 161.32190916 161.33217344
b2 5×4×3 0.07002459 148.09046155 148.16048614
b3 5×4×3 0.39281921 125.66706907 126.05988828
stress -0.6407 -2.2806 -0.6954 0.0254 0.0286 0.0001
F1 -0.01657 0.12176 -0.00111
F2 -0.02754 -0.00893 -0.02478
F3 0.09516 -0.18335 -0.10777
F4 0.00232 -0.00597 -0.04579
F5 0.00910 -0.01891 -0.00865
F6 -0.02562 0.04371 0.00049
F7 -0.09141 0.10706 0.00029
F8 0.02812 0.00464 0.02093
F9 -0.06905 0.05109 0.00280
F10 -0.08000 -0.20448 -0.12353
F11 0.01963 -0.00582 -0.04802
F12 -0.19931 -0.24730 0.00998
F13 -0.00942 -0.09746 -0.00683
F14 -0.03192 -0.21360 0.03102
F15 0.03091 -0.02934 0.01688
F16 -0.03983 -0.23440 0.13821
F17 -0.08684 -0.10814 -0.03201
F18 -0.03950 0.00381 0.05387
F19 -0.01124 0.17513 -0.11851
F20 0.01490 0.24112 0.15553
F21 0.02568 -0.04895 -0.00952
F22 0.01058 -0.23256 0.01205
F23 0.03542 0.22156 -0.00760
F24 -0.00259 0.21909 -0.03758
F25 -0.00210 -0.02099 -0.00226
F26 -0.00260 0.01689 0.04023
F27 -0.02204 -0.07276 0.03779
F28 0.03510 0.19782 -0.12995
F29 -0.01595 0.06502 0.05735
F30 -0.16680 0.49029 0.06610
Si1 0.00811 -0.08663 -0.01265
Si2 0.00027 0.06227 0.02296
Si3 0.32051 -0.21351 -0.08243
Se1 0.15594 -0.03156 0.15110
Se2 0.03188 0.02963 0.20704
Se3 0.10677 0.02693 -0.21771
Y1 0.02035 -0.02173 -0.00417
Y2 -0.01042 0.00858 -0.00375

strain zz +1%
b1 5×4×3 0.00981868 161.32190916 161.33172784
b2 5×4×3 0.06910682 148.09046155 148.15956838
b3 5×4×3 0.39316952 125.66706907 126.06023860
stress 0.6226 0.6490 2.0269 -0.0257 -0.0795 -0.0062
F1 0.01072 -0.04291 -0.00950
F2 0.07645 -0.00352 0.11703
F3 -0.05670 0.08515 0.12144
F4 0.01193 0.00673 0.27829
F5 -0.16129 0.00698 0.41603
F6 0.04412 -0.01242 0.01925
F7 0.04330 -0.01207 -0.01754
F8 -0.07126 0.00388 -0.12489
F9 0.03526 -0.00437 0.01289
F10 0.05859 0.11434 0.22236
F11 -0.05508 -0.00320 0.32503
F12 0.01970 0.00543 -0.01762
F13 0.01296 0.06646 -0.04154
F14 0.01329 0.03463 -0.01852
F15 -0.19128 0.05487 -0.25449
F16 0.03050 0.12284 -0.23847
F17 0.04707 0.03067 0.08092
F18 0.03650 0.01504 -0.11350
F19 -0.01579 -0.12586 0.26241
F20 -0.01539 -0.12184 -0.19794
F21 -0.04091 0.01536 -0.01827
F22 -0.00621 0.04884 -0.03328
F23 -0.01467 -0.03407 0.00933
F24 0.00656 -0.04315 0.04567
F25 -0.02624 -0.00890 0.07730
F26 -0.00538 -0.01835 -0.29524
F27 0.01736 0.04283 -0.02269
F28 -0.03154 -0.12169 0.19709
F29 0.04400 -0.04541 -0.33121
F30 0.01926 -0.02014 -0.01600
Si1 0.00038 -0.03905 0.10131
Si2 -0.01171 -0.01582 -0.10296
Si3 0.33259 -0.03856 -0.15230
Se1 -0.08077 -0.00780 -0.28180
Se2 -0.02300 0.04834 -0.33926
Se3 -0.07549 -0.04029 0.29233
Y1 -0.00079 0.06556 0.04778
Y2 0.02294 -0.00854 0.00062

strain zz -1%
b1 5×4×3 0.01233160 161.32190916 161.33424076
b2 5×4×3 0.06896620 148.09046155 148.15942775
b3 5×4×3 0.39302792 125.66706907 126.06009699
stress -0.6634 -0.7028 -2.1712 0.0240 0.0932 0.0067
F1 -0.01094 0.04470 0.00971
F2 -0.07756 0.00166 -0.12332
F3 0.05869 -0.08978 -0.12276
F4 -0.00654 -0.01049 -0.30154
F5 0.18033 -0.01246 -0.44298
F6 -0.04435 0.01278 -0.01920
F7 -0.04126 0.01196 0.01758
F8 0.07249 -0.00294 0.13178
F9 -0.03379 0.00437 -0.01289
F10 -0.06219 -0.12111 -0.23237
F11 0.06087 0.00030 -0.35468
F12 -0.01829 -0.00406 0.01673
F13 -0.01160 -0.06797 0.05005
F14 -0.01338 -0.03375 0.01889
F15 0.20407 -0.05735 0.25895
F16 -0.03203 -0.13055 0.24921
F17 -0.04871 -0.03021 -0.08443
F18 -0.03564 -0.01882 0.11707
F19 0.01549 0.13626 -0.27709
F20 0.01565 0.12837 0.20445
F21 0.04188 -0.01564 0.01680
F22 0.00614 -0.05178 0.03362
F23 0.01519 0.03492 -0.00785
F24 -0.00657 0.04303 -0.04774
F25 0.02507 0.00994 -0.07995
F26 -0.00112 0.02165 0.31860
F27 -0.02130 -0.04598 0.02447
F28 0.03412 0.13134 -0.20571
F29 -0.04895 0.04772 0.36274
F30 -0.01920 0.01611 0.01777
Si1 -0.00275 0.04193 -0.10983
Si2 0.01254 0.02084 0.11369
Si3 -0.36602 0.04694 0.17373
Se1 0.08219 0.00490 0.29540
Se2 0.02589 -0.05156 0.34892
Se3 0.07600 0.04558 -0.30023
Y1 -0.00015 -0.07203 -0.05297
Y2 -0.02423 0.01118 -0.00462

strain yz +2%
b1 5×4×3 0.01245135 161.32190916 161.33436051
b2 5×4×3 0.07055866 148.09046155 148.16102022
b3 5×4×3 0.39215643 125.66706907 126.05922550
stress 0.1104 -0.0941 -0.0955 1.4368 0.0346 -0.0334
F1 0.03849 -0.01639 -0.07270
F2 -0.01632 0.06036 0.00672
F3 -0.11410 0.20621 0.19745
F4 0.01454 0.13915 0.01057
F5 0.02408 0.05360 0.00428
F6 -0.00253 0.01608 -0.03064
F7 0.02487 -0.00960 -0.04974
F8 -0.00697 -0.05158 0.00983
F9 -0.01855 -0.00482 -0.02500
F10 0.09197 0.24085 0.24684
F11 -0.01506 0.12043 0.05305
F12 -0.02414 -0.01926 0.03804
F13 0.00271 0.04983 0.06424
F14 -0.01192 -0.07775 0.13167
F15 0.10772 -0.07400 0.11532
F16 -0.06856 -0.33452 0.32623
F17 0.07569 0.09372 0.09836
F18 -0.00236 -0.06355 0.02873
F19 -0.00467 0.30798 -0.29729
F20 -0.01793 -0.29302 -0.29180
F21 0.02098 -0.00027 0.05032
F22 -0.00468 -0.00971 0.13228
F23 -0.00457 0.02152 -0.11534
F24 0.01733 0.07703 -0.12248
F25 -0.01457 0.02136 -0.01153
F26 -0.02078 -0.12887 -0.03427
F27 -0.04613 -0.08243 0.07412
F28 0.04171 0.26578 -0.30185
F29 0.00444 -0.15264 -0.03136
F30 0.05151 -0.13055 -0.08355
Si1 0.02522 -0.03893 -0.07334
Si2 0.01361 0.00905 -0.11437
Si3 -0.13799 0.16858 -0.05980
Se1 -0.11791 -0.30664 0.03015
Se2 0.01989 -0.52751 0.03293
Se3 0.06864 0.50014 -0.08683
Y1 0.05840 -0.08478 0.12484
Y2 -0.05204 0.05515 0.02594

strain yz -2%
b1 5×4×3 0.00979566 161.32190916 161.33170482
b2 5×4×3 0.06747115 148.09046155 148.15793270
b3 5×4×3 0.39402229 125.66706907 126.06109136
stress -0.1363 0.0055 0.0053 -1.4266 -0.0274 0.0290
F1 -0.03996 0.02573 0.07508
F2 0.01695 -0.05878 -0.00662
F3 0.12555 -0.22194 -0.20878
F4 -0.00941 -0.14035 -0.01769
F5 -0.01993 -0.06101 0.00347
F6 0.00588 -0.01424 0.03468
F7 -0.02421 0.01393 0.04885
F8 0.00559 0.04973 -0.00902
F9 0.01758 0.00701 0.02451
F10 -0.10450 -0.26502 -0.27279
F11 0.01877 -0.11624 -0.05853
F12 0.02623 0.02260 -0.03844
F13 -0.00731 -0.06210 -0.07127
F14 0.01206 0.07237 -0.13041
F15 -0.10292 0.07532 -0.11853
F16 0.06169 0.30451 -0.29307
F17 -0.07968 -0.09872 -0.09960
F18 0.00561 0.05683 -0.02011
F19 0.00298 -0.28187 0.26359
F20 0.02039 0.32206 0.32342
F21 -0.02334 -0.00297 -0.05578
F22 0.00589 0.00216 -0.13254
F23 0.00525 -0.01434 0.11783
F24 -0.01800 -0.07164 0.12110
F25 0.01008 -0.01968 0.00135
F26 0.01500 0.13064 0.04126
F27 0.03865 0.07058 -0.06649
F28 -0.03501 -0.23937 0.27221
F29 -0.00569 0.15595 0.03625
F30 -0.05442 0.12806 0.08423
Si1 -0.02869 0.03975 0.06784
Si2 -0.01117 -0.00834 0.12281
Si3 0.12897 -0.16364 0.05651
Se1 0.12783 0.30339 0.01284
Se2 -0.02156 0.51854 0.00528
Se3 -0.05957 -0.49142 0.03290
Y1 -0.05074 0.07086 -0.10741
Y2 0.04514 -0.03838 -0.03890

strain xz +2%
b1 5×4×3 0.01119396 161.32190916 161.33310312
b2 5×4×3 0.06635991 148.09046155 148.15682147
b3 5×4×3 0.39551077 125.66706907 126.06257984
stress 0.1337 -0.0725 -0.2042 0.0278 1.2882 0.1624
F1 -0.06022 0.05956 0.04160
F2 0.08897 -0.00458 0.17956
F3 0.14507 -0.14665 -0.14401
F4 0.17365 -0.00146 -0.03002
F5 0.22006 0.01355 -0.39465
F6 0.05700 -0.02332 0.12131
F7 -0.11673 0.02653 0.13061
F8 -0.09827 0.00521 -0.16312
F9 0.11596 0.00184 0.12927
F10 0.08843 0.09061 0.12243
F11 0.13721 -0.01197 -0.12431
F12 -0.01650 -0.03037 0.06875
F13 -0.00674 -0.01011 -0.00934
F14 -0.02388 -0.01265 0.00967
F15 -0.40517 0.09792 -0.40612
F16 -0.06336 -0.03665 0.05980
F17 0.13666 0.07461 0.14100
F18 -0.07263 0.00997 0.05313
F19 0.07667 0.00297 -0.04692
F20 -0.07277 -0.04858 -0.05223
F21 -0.06230 0.02708 -0.11762
F22 -0.01929 -0.00847 -0.01373
F23 0.02389 -0.00546 -0.01999
F24 0.03442 0.02846 -0.00014
F25 0.06577 -0.01026 -0.06628
F26 -0.16905 -0.00090 0.04366
F27 0.01284 0.02849 -0.01219
F28 0.09162 0.07455 -0.10017
F29 -0.14782 0.02979 0.10898
F30 -0.02499 0.05344 0.05486
Si1 -0.18529 0.02822 -0.04362
Si2 0.20461 -0.01039 0.02962
Si3 0.20229 -0.11646 0.70775
Se1 -0.01230 -0.21442 -0.15779
Se2 -0.23387 0.01775 -0.04226
Se3 -0.02517 0.04663 -0.15019
Y1 -0.11536 -0.00132 0.01845
Y2 0.05654 -0.02316 0.07425

strain xz -2%
b1 5×4×3 0.01102260 161.32190916 161.33293176
b2 5×4×3 0.07148293 148.09046155 148.16194448
b3 5×4×3 0.39076716 125.66706907 126.05783624
stress -0.2013 0.0400 0.1402 -0.0337 -1.2908 -0.1526
F1 0.06019 -0.05215 -0.04213
F2 -0.09828 0.00435 -0.18799
F3 -0.14090 0.13460 0.13993
F4 -0.16927 -0.00078 0.01954
F5 -0.20835 -0.01929 0.37337
F6 -0.06264 0.02882 -0.11928
F7 0.11045 -0.02682 -0.12728
F8 0.10690 -0.00492 0.17156
F9 -0.11952 -0.00229 -0.13162
F10 -0.09013 -0.09765 -0.12758
F11 -0.13471 0.01091 0.11398
F12 0.01645 0.03199 -0.06846
F13 0.00693 0.00892 0.00804
F14 0.02516 0.01655 -0.01063
F15 0.44667 -0.11009 0.43511
F16 0.06502 0.03442 -0.05945
F17 -0.14752 -0.07985 -0.14106
F18 0.07330 -0.01039 -0.05021
F19 -0.07955 -0.00366 0.04222
F20 0.07551 0.04860 0.05229
F21 0.06870 -0.03266 0.11424
F22 0.02159 0.00964 0.01666
F23 -0.02322 0.00372 0.02204
F24 -0.03661 -0.03195 -0.00253
F25 -0.06673 0.00676 0.05987
F26 0.16208 0.00323 -0.03241
F27 -0.01381 -0.03019 0.01213
F28 -0.08695 -0.06945 0.09254
F29 0.14795 -0.02977 -0.09691
F30 0.02530 -0.05634 -0.05203
Si1 0.18357 -0.02726 0.04340
Si2 -0.20424 0.01111 -0.02729
Si3 -0.25504 0.13271 -0.71589
Se1 0.01453 0.21599 0.16781
Se2 0.24954 -0.00153 0.04080
Se3 0.02184 -0.04148 0.15121
Y1 0.12531 0.00592 -0.00694
Y2 -0.06951 0.02028 -0.07705

strain xy +2%
b1 5×4×3 0.00993817 161.32190916 161.33184733
b2 5×4×3 0.07478817 148.09046155 148.16524972
b3 5×4×3 0.39307623 125.66706907 126.06014531
stress -0.1965 -0.0420 -0.0235 -0.0349 0.1560 1.3754
F1 -0.05540 0.05520 0.00256
F2 -0.00992 0.09962 -0.02124
F3 0.16880 -0.20683 -0.16498
F4 0.01801 -0.00792 -0.00906
F5 -0.01261 -0.02199 0.03531
F6 -0.05646 0.10690 -0.01459
F7 -0.29488 0.23257 0.02470
F8 0.02088 -0.11335 0.01056
F9 -0.18766 0.17433 -0.00214
F10 0.09634 0.13745 0.07743
F11 -0.00245 -0.07922 -0.03743
F12 0.44438 0.40784 -0.02776
F13 0.05397 0.00631 -0.03060
F14 0.11092 0.02846 -0.00648
F15 0.12159 -0.09285 0.10663
F16 0.06332 0.07571 -0.03648
F17 0.23248 0.19744 0.07640
F18 -0.08710 0.05988 0.04380
F19 -0.06328 0.02510 0.01221
F20 -0.05303 -0.05628 -0.05138
F21 0.05333 -0.10833 0.01894
F22 0.10311 0.01473 -0.00188
F23 -0.10757 -0.04278 -0.00392
F24 -0.11492 -0.02463 0.02441
F25 0.01178 -0.01389 -0.00054
F26 -0.02486 0.00996 0.00809
F27 0.07529 0.03346 0.01066
F28 -0.06287 -0.09397 0.07474
F29 -0.02633 0.03283 0.03998
F30 -0.21152 0.37474 0.06024
Si1 -0.08235 -0.05839 0.01352
Si2 0.10539 0.06112 -0.01662
Si3 -0.30267 -0.64670 -0.15000
Se1 0.17244 -0.28894 -0.15573
Se2 -0.20119 -0.05365 0.03989
Se3 0.10103 -0.18873 0.06126
Y1 0.09482 -0.09941 0.05594
Y2 -0.09082 0.06418 -0.06641

strain xy -2%
b1 5×4×3 0.01216573 161.32190916 161.33407489
b2 5×4×3 0.06315437 148.09046155 148.15361592
b3 5×4×3 0.39316593 125.66706907 126.06023500
stress 0.1173 -0.0415 0.0026 0.0274 -0.1592 -1.3771
F1 0.04836 -0.04764 0.00214
F2 0.00381 -0.10318 0.01844
F3 -0.16138 0.19160 0.15288
F4 -0.02138 0.00832 0.01256
F5 0.01242 0.01548 -0.03030
F6 0.05345 -0.10403 0.01511
F7 0.27244 -0.22096 -0.02012
F8 -0.01387 0.11497 -0.00779
F9 0.17836 -0.17261 0.00030
F10 -0.09619 -0.14468 -0.08246
F11 0.00257 0.08151 0.03977
F12 -0.48521 -0.44381 0.03021
F13 -0.05102 -0.00875 0.02752
F14 -0.11199 -0.03267 0.00648
F15 -0.11577 0.09192 -0.10830
F16 -0.05932 -0.07609 0.03709
F17 -0.25525 -0.20798 -0.08196
F18 0.07595 -0.05257 -0.04178
F19 0.06290 -0.02165 -0.01435
F20 0.05257 0.05536 0.05166
F21 -0.04903 0.10575 -0.02071
F22 -0.10002 -0.01814 0.00691
F23 0.10841 0.04919 0.00525
F24 0.11256 0.02504 -0.03058
F25 -0.00439 0.00780 -0.00454
F26 0.02657 -0.01192 -0.01305
F27 -0.07531 -0.03616 -0.00364
F28 0.06259 0.09871 -0.07801
F29 0.02991 -0.03476 -0.04099
F30 0.20585 -0.35510 -0.05395
Si1 0.07791 0.06143 -0.01759
Si2 -0.10467 -0.05973 0.02425
Si3 0.34068 0.66474 0.13784
Se1 -0.14715 0.28280 0.15409
Se2 0.22185 0.06782 -0.02501
Se3 -0.09850 0.19663 -0.05670
Y1 -0.07842 0.07386 -0.05430
Y2 0.07973 -0.04051 0.06358
```

A change of one cycle is a polarisation of one electron's charge times that vector over the volume. For the strain xx the phases change by 0.00822, 0.00031, -0.00017 over 2%. Multiplying by the unstrained vectors, dividing by 535.87 Å³ and by the strain, and taking 1 e/Å² as 16.022 C/m² gives 0.076, 0.003, -0.003 C/m² along x, y and z. Here and below a 3×6 matrix has the polarisation along x, y and z as rows and the strains xx, yy, zz, yz, xz and xy as columns. With the atoms held, and averaged over the symmetry, the piezoelectric tensor e in C/m² is:

```
 0.076   0.011  -0.023   0.014  -0.002   0.001
 0.003  -0.020   0.002   0.013  -0.019   0.065
-0.003   0.010   0.002  -0.016   0.041  -0.001
```

Real atoms don't stay put. The strain's forces on them, Λ, shift them by Φ⁻¹Λ, where Φ is the force constants, and the Born charges turn those shifts into a polarisation. The shifts, in Å for a strain of 1, are the following for one atom of each site, along x, y and z:

| Site | xx | yy | zz | yz | xz | xy |
| --- | --- | --- | --- | --- | --- | --- |
| F1 | -1.10 0.35 0.56 | -0.36 -1.61 0.41 | -0.80 0.32 1.65 | 0.27 1.65 -0.04 | 1.16 0.04 -0.35 | 0.02 -0.58 -0.08 |
| F2 | 0.86 0.76 1.50 | -0.89 -0.29 0.77 | -1.18 0.15 0.83 | 0.07 1.20 -0.01 | 0.71 0.33 -0.07 | 0.71 0.67 -0.33 |
| F3 | -1.78 1.07 1.60 | -0.55 0.53 0.58 | -1.48 0.80 2.24 | -0.79 2.87 -0.35 | 2.19 -0.21 -0.76 | 2.05 0.51 -1.24 |
| F4 | -0.27 0.26 -1.75 | -0.72 0.82 -1.02 | -1.12 0.85 0.34 | 0.12 0.55 0.00 | -0.11 0.22 -0.16 | -0.54 -0.28 -0.11 |
| F5 | 1.58 1.01 0.20 | 1.21 2.20 0.20 | -1.55 0.95 0.18 | 0.01 -1.88 0.33 | -1.83 0.67 -0.53 | 0.90 1.43 0.61 |
| F6 | 0.60 -0.32 -2.48 | -1.29 -0.12 -1.18 | -1.22 0.31 -0.84 | 0.13 -0.63 0.06 | -1.25 0.41 -0.24 | -0.91 0.37 -0.25 |
| F7 | 1.35 -0.21 1.33 | -0.62 -2.17 1.69 | 0.81 0.69 -1.94 | 0.15 2.74 -0.77 | 2.10 0.28 0.33 | -0.39 1.11 0.26 |
| F8 | -2.64 -1.50 -1.10 | -1.10 0.17 -0.95 | -1.20 0.66 -1.58 | 0.17 -1.23 0.00 | -2.08 0.27 -0.07 | -1.01 -1.11 0.20 |
| F9 | 2.58 -1.50 1.14 | 1.28 -1.35 -0.06 | 2.00 -1.18 0.62 | 0.15 -2.30 -0.61 | -1.60 -0.82 2.84 | -1.43 0.40 -0.92 |
| F10 | 0.10 -0.24 1.07 | 1.96 0.80 1.64 | 3.19 -1.37 3.71 | 0.98 3.01 0.78 | 2.64 0.14 0.28 | 0.07 0.35 0.18 |
| F11 | -1.04 0.32 2.14 | -0.91 0.89 0.55 | -0.98 0.42 2.29 | 0.02 2.40 -0.06 | 1.74 0.21 -0.25 | 0.86 -0.54 -0.01 |
| F12 | 2.91 -0.42 -1.41 | 1.09 2.41 -0.58 | 0.47 -0.45 0.10 | -1.67 -0.82 0.12 | 0.41 -1.79 2.14 | 2.17 0.12 -0.09 |
| F13 | 0.94 -0.34 -1.32 | 1.41 1.18 -1.23 | 0.21 -0.04 -2.96 | -0.07 -2.19 0.16 | -2.07 -0.01 -0.12 | 0.69 -0.03 -0.07 |
| F14 | -0.71 -0.07 1.55 | -0.12 0.47 -0.69 | -1.00 0.34 0.46 | 0.18 0.61 0.00 | 0.13 0.26 -0.17 | 0.62 -0.08 -0.14 |
| F15 | -1.02 2.27 0.54 | 1.23 1.04 -0.13 | 1.75 -1.98 -2.71 | -0.95 -4.50 0.42 | 0.26 0.40 -1.27 | 1.20 0.19 0.56 |
| F16 | 3.85 -1.08 -1.21 | 3.40 0.88 -1.53 | 5.19 -2.25 -5.13 | -0.81 -3.81 -0.01 | 0.15 -0.89 -0.12 | -0.96 0.15 -0.05 |
| F17 | 0.50 2.39 -1.72 | -0.45 1.40 -0.77 | -1.10 1.09 2.48 | -0.50 2.90 0.38 | 1.94 -0.18 0.18 | 1.69 0.40 -1.06 |
| F18 | 1.76 0.68 0.43 | -0.01 0.30 -0.41 | -0.92 0.68 -1.15 | 0.00 -1.09 0.11 | -1.49 0.35 0.13 | -0.20 -0.05 0.05 |
| F19 | 1.16 2.21 1.77 | 0.93 -0.89 0.76 | -0.73 1.17 3.62 | -0.16 3.35 -0.01 | 2.47 -0.27 -0.63 | 0.69 0.86 0.73 |
| F20 | 2.56 -0.80 -1.48 | 2.41 -1.37 -1.74 | 5.46 -2.20 -4.21 | 0.14 -4.04 -0.18 | -0.49 -0.81 -0.18 | -2.75 0.00 0.00 |
| F21 | -2.12 -0.03 2.24 | -0.77 0.23 0.79 | -1.24 0.49 0.65 | 0.08 0.52 0.04 | 0.00 0.31 -0.34 | 0.59 -0.91 0.20 |
| F22 | -1.23 -0.69 -3.05 | -1.19 1.41 -1.92 | -0.91 0.32 -1.86 | 0.21 -1.10 0.09 | -1.86 0.34 -0.19 | -0.39 -0.25 -0.19 |
| F23 | -0.95 -0.52 -1.16 | -1.66 -0.76 -0.80 | -1.69 0.56 -0.48 | 0.03 -0.82 -0.08 | -1.34 0.27 -0.34 | -0.94 -0.52 -0.25 |
| F24 | -0.57 0.16 2.64 | -1.11 -1.38 1.87 | -1.25 0.45 0.86 | 0.07 1.13 -0.06 | 0.66 0.27 -0.22 | -0.01 -0.28 0.21 |
| F25 | -2.97 -1.33 -1.74 | -1.40 -0.71 -0.68 | -1.27 0.36 0.46 | 0.13 0.86 0.24 | 0.38 0.32 -0.02 | -0.51 -0.49 -0.15 |
| F26 | -0.99 -0.65 1.88 | -1.09 -1.46 0.86 | -1.28 0.39 -1.07 | 0.06 -0.69 -0.04 | -1.08 0.30 -0.20 | 0.21 -0.47 0.01 |
| F27 | 1.16 -0.35 0.85 | 0.06 -1.03 0.85 | -1.42 1.25 1.85 | 0.19 2.42 0.36 | 1.48 0.21 0.03 | -0.01 0.12 0.24 |
| F28 | -0.77 -0.36 0.85 | 0.36 -1.32 2.74 | 4.52 -1.85 3.05 | 0.07 3.25 -1.03 | 3.23 -0.01 -0.22 | -0.36 -0.32 0.35 |
| F29 | -1.11 -1.24 -2.16 | -1.24 -0.57 -1.16 | -1.31 -0.27 -2.73 | 0.28 -2.41 -0.01 | -3.39 0.38 -0.23 | -1.32 0.04 -0.12 |
| F30 | -0.40 0.26 -1.14 | 1.29 -0.13 1.12 | 1.33 -0.84 2.26 | 1.27 -1.70 -0.10 | -2.17 -1.13 1.53 | -0.67 0.21 1.26 |
| Si1 | -1.00 -0.66 -2.16 | -1.22 0.47 -1.17 | -1.25 0.42 -1.18 | 0.16 -0.98 -0.05 | -1.74 0.33 -0.22 | -0.99 -0.43 -0.06 |
| Si2 | -0.58 0.12 2.13 | -0.76 -0.46 0.67 | -1.18 0.34 0.59 | 0.09 0.87 -0.08 | 0.41 0.27 -0.20 | 0.73 -0.14 -0.07 |
| Si3 | 0.65 0.84 -0.51 | 1.10 1.38 0.19 | 0.74 -0.75 -0.23 | -0.34 -2.18 0.17 | -0.77 -0.54 0.63 | 0.93 0.37 0.58 |
| Se1 | -0.28 -0.32 1.01 | 0.01 -0.27 2.35 | 1.03 -0.20 2.27 | 0.27 2.98 -0.02 | 2.24 0.17 -0.07 | -0.25 -0.07 0.21 |
| Se2 | -1.40 1.25 0.97 | -0.40 -0.36 0.38 | -0.89 0.66 2.00 | -0.22 2.07 0.00 | 1.62 -0.10 -0.49 | 0.96 -0.24 -0.21 |
| Se3 | 1.46 -0.80 -1.37 | 1.68 -0.04 -1.73 | 2.50 -1.30 -3.59 | -0.01 -2.86 -0.11 | -1.33 -0.49 -0.29 | -1.25 -0.05 -0.06 |
| Y1 | -0.59 -0.35 -1.00 | -0.57 0.14 -0.55 | -1.06 0.58 -0.97 | 0.10 -0.67 0.24 | -1.16 0.28 -0.11 | 0.32 -0.38 -0.06 |
| Y2 | -0.51 -0.16 0.40 | -1.00 -0.44 -0.11 | -1.20 0.47 0.11 | 0.10 0.47 0.13 | -0.16 0.23 -0.04 | -0.51 -0.08 -0.13 |

They add this to e, in C/m²:

```
-0.215  -0.051   0.077  -0.032  -0.019   0.009
-0.046   0.046  -0.052  -0.026  -0.012  -0.079
-0.027  -0.043  -0.100   0.026  -0.042  -0.030
```

So the whole tensor is:

```
-0.140  -0.040   0.054  -0.018  -0.021   0.010
-0.044   0.026  -0.049  -0.013  -0.031  -0.013
-0.030  -0.033  -0.098   0.010  -0.001  -0.031
```

Its largest entry has a size of 0.14 ± 0.01 C/m². None of the tests changes it in these digits. With the field's response in HSE06 instead it is 0.14 C/m², which the error bar leaves out.

The same shifts lower the elastic constants by ΛᵀΦ⁻¹Λ/V, from a mean of 211.3 GPa for C₁₁, C₂₂ and C₃₃ with the atoms held to 46.8. At zero field, in GPa, they are:

```
31.2  14.7   8.7   1.8   0.7  -3.3
14.7  85.4   7.7  -1.5   0.5  -2.1
 8.7   7.7  23.8   0.2  -0.3   0.4
 1.8  -1.5   0.2   5.6   1.3   0.5
 0.7   0.5  -0.3   1.3   5.3   0.2
-3.3  -2.1   0.4   0.5   0.2  20.3
```

The response to a stress is d = e C⁻¹, in pC/N:

```
-5.65   0.11   4.30  -0.84  -2.62  -0.45
-1.09   0.68  -1.96  -0.25  -5.78  -0.66
-0.09   0.00  -4.08   2.20  -0.88  -1.49
```

Over all directions, the largest longitudinal coefficient, the charge on two faces for a force across them, is 6.0 ± 0.2 pC/N, along (-0.97, -0.17, -0.17). Worked out again, it changes by 0.12 with every frequency raised by 0.09%, as the tests moved the first frozen mode, with its noise added in quadrature. With the field's response in HSE06 instead it is 6.0 pC/N, which the error bar leaves out. The strained cells' mesh, cutoff and step weren't tested, and aren't in these error bars. In Kelvin's form, which doubles the shear constants, the lowest eigenvalue of the elastic constants is 8.1 GPa.

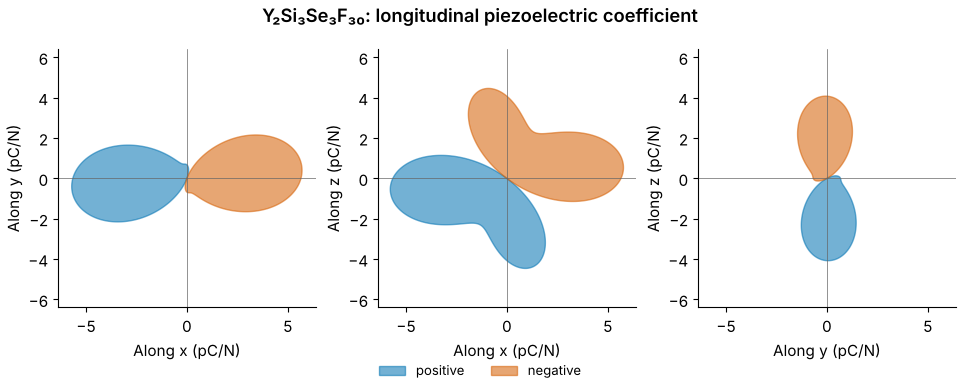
The longitudinal piezoelectric coefficient of polymorph F2 of Y2Si3Se3F30 in the three Cartesian planes. The distance from the centre is its size along that direction, and the colour its sign. A plane that looks empty has almost none.

## Polarisation

The point group 1 is polar. A polarisation has a meaning only against a non-polar reference, and the nearest centrosymmetric arrangement that was found in this cell needs an atom to move by 2.57 Å, so none is given.

## Second harmonics

Third-order perturbation theory in r²SCAN gives the electrons' static second-order susceptibility, half of which is the second-harmonic tensor. In pm/V, with the harmonic's polarisation as rows and the pump's pairs xx, yy, zz, yz, xz and xy as columns, it returned the susceptibility:

```
 1.4033   0.5334  -0.0652   0.0536   0.3952   0.2633
 0.2633   0.6735   0.4846   0.3241   0.0536   0.5334
 0.3952   0.3241   0.9995   0.4846  -0.0652   0.0536
```

Halved and averaged over the symmetry, that is:

```
 0.702   0.267  -0.033   0.027   0.198   0.132
 0.132   0.337   0.242   0.162   0.027   0.267
 0.198   0.162   0.500   0.242  -0.033   0.027
```

The largest static second-harmonic coefficient is d₁₁ = 0.70 ± 0.07 pm/V, and the root mean square for a powder is 0.557. That error bar is the program's own bound. These are the limits at long wavelength. The indices' dispersion, which decides whether the phases can be matched, isn't included.

The error bars are numerical, and rounded up. They leave out the functional's own error, which is usually the larger, and all effects of temperature.

```
Our DFT code, r²SCAN+rVV10, the stress and forces of a strained cell: 38 atoms (P1 at rest), 5×4×3 k-points, 500 eV, 12 s (median of 12 runs) on one NVIDIA GB200 GPU
```

## Limits

All values are at 0 K, for a single domain.
